# Charges and bonding: LiGaPdI4, polymorph S1

The nominal charges in LiGaPdI4 are Li +1, Ga +1, Pd +2 and I -1.

Values are for ordering S1 (P4322) alone. It stands for 100% of this polymorph's weight at 300 K, which includes any orderings that have no DFT of their own.

Bader's analysis divides space at the surfaces across which the electron density has no gradient, so that each nucleus has a basin. The basins were found in the density of all electrons, rebuilt from the projector-augmented waves, with the weights of Yu and Trinkle in critic2. The smooth valence density was then added up in them, since a grid can't resolve the cusps at the nuclei.

The cell has 28 atoms, and these vectors in Å, which fix the axes x, y and z and all fractional coordinates: a₁ = (8.4667, 0.0000, 0.0000); a₂ = (0.0000, 8.4667, 0.0000); a₃ = (0.0000, 0.0000, 12.0167). The density is that of r²SCAN+rVV10 in VASP at 600 eV, on a 2×2×2 mesh of k-points, and is tabulated on a grid of 144×144×216 points.

```
       N       E                     dE             d eps       ncg     rms          rms(c)
DAV:   1    -0.553274804008E+03   -0.55327E+03   -0.77743E+00  2640   0.140E+01    0.718E+00
DAV:   2    -0.553130222739E+03    0.14458E+00   -0.87473E-01  2864   0.112E+01    0.493E+00
DAV:   3    -0.553136293652E+03   -0.60709E-02   -0.24166E-01  2768   0.429E+00    0.335E+00
DAV:   4    -0.553143375028E+03   -0.70814E-02   -0.68929E-02  3296   0.798E-01    0.274E+00
DAV:   5    -0.553143162872E+03    0.21216E-03   -0.41827E-02  3208   0.948E-01    0.214E+00
DAV:   6    -0.553140835658E+03    0.23272E-02   -0.10753E-02  3088   0.543E-01    0.510E-01
DAV:   7    -0.553142385455E+03   -0.15498E-02   -0.21300E-03  2832   0.284E-01    0.814E-01
DAV:   8    -0.553143313013E+03   -0.92756E-03   -0.89723E-04  3128   0.923E-02    0.173E+00
DAV:   9    -0.553142829791E+03    0.48322E-03   -0.31829E-04  2664   0.539E-02    0.135E+00
DAV:  10    -0.553142315251E+03    0.51454E-03   -0.16175E-04  2880   0.679E-02    0.901E-01
DAV:  11    -0.553141726074E+03    0.58918E-03   -0.84580E-05  2432   0.437E-02    0.377E-01
DAV:  12    -0.553141705647E+03    0.20427E-04   -0.12594E-05  1624   0.198E-02    0.351E-01
DAV:  13    -0.553141549591E+03    0.15606E-03   -0.85818E-06  1488   0.234E-02    0.162E-01
DAV:  14    -0.553141438850E+03    0.11074E-03   -0.12964E-05  1576   0.160E-02    0.563E-02
DAV:  15    -0.553141441221E+03   -0.23704E-05   -0.41570E-06  1488   0.162E-02
   1 F= -.55314144E+03 E0= -.55314144E+03  d E =-.681216E-13
```

This is critic2's table, with the atoms in order of atomic number. Volumes are in bohr³, each of 0.14818 Å³. The last column has the valence electrons in each basin, and the columns cp, ncp and mult, which label the sites, aren't used. Nor are Pop and Lap, the sums of the whole density and its Laplacian, which the cusps spoil.

```
* Integrated atomic properties
# Integrable properties 1 to 4
# Id   cp   ncp   Name  Z   mult     Volume            Pop             Lap          electrons
  1    1    1      Li   3   --   2.86694624E+01  2.09720901E+00  1.57436729E-01  2.09603849E+00
  2    2    1      Li   3   --   2.86694624E+01  2.09720901E+00  1.57436729E-01  2.09603849E+00
  3    3    1      Li   3   --   2.86694624E+01  2.09720901E+00  1.57436729E-01  2.09603849E+00
  4    4    1      Li   3   --   2.86694624E+01  2.09720901E+00  1.57436729E-01  2.09603849E+00
  5    5    2      Ga   31  --   9.51962039E+01  3.20453683E+01  1.24571403E+00  1.20539229E+01
  6    6    2      Ga   31  --   9.51962039E+01  3.20453683E+01  1.24571404E+00  1.20539229E+01
  7    7    2      Ga   31  --   9.51962039E+01  3.20453683E+01  1.24571403E+00  1.20539229E+01
  8    8    2      Ga   31  --   9.51962039E+01  3.20453683E+01  1.24571403E+00  1.20539229E+01
  9    9    3      Pd   46  --   1.29080929E+02  4.48401811E+01 -5.36628276E-02  1.81219576E+01
  10   10   3      Pd   46  --   1.29080929E+02  4.48401811E+01 -5.36628273E-02  1.81219576E+01
  11   11   3      Pd   46  --   1.29080929E+02  4.48401811E+01 -5.36628269E-02  1.81219576E+01
  12   12   3      Pd   46  --   1.29080929E+02  4.48401811E+01 -5.36628269E-02  1.81219576E+01
  13   13   4      I    53  --   3.24335484E+02  5.21426853E+01  2.73893971E-01  7.53100163E+00
  14   14   4      I    53  --   3.24335484E+02  5.21426853E+01  2.73893971E-01  7.53100163E+00
  15   15   4      I    53  --   3.24335484E+02  5.21426853E+01  2.73893971E-01  7.53100163E+00
  16   16   4      I    53  --   3.24335484E+02  5.21426853E+01  2.73893971E-01  7.53100163E+00
  17   17   5      I    53  --   2.75836543E+02  5.63002186E+01 -9.48637939E-01  7.33303916E+00
  18   18   5      I    53  --   2.75836543E+02  5.63002186E+01 -9.48637939E-01  7.33303916E+00
  19   19   5      I    53  --   2.75836543E+02  5.63002186E+01 -9.48637939E-01  7.33303916E+00
  20   20   5      I    53  --   2.75836543E+02  5.63002186E+01 -9.48637940E-01  7.33303916E+00
  21   21   4      I    53  --   3.24335484E+02  5.21426853E+01  2.73893971E-01  7.53100163E+00
  22   22   4      I    53  --   3.24335484E+02  5.21426853E+01  2.73893971E-01  7.53100163E+00
  23   23   4      I    53  --   3.24335484E+02  5.21426853E+01  2.73893971E-01  7.53100163E+00
  24   24   4      I    53  --   3.24335484E+02  5.21426853E+01  2.73893971E-01  7.53100163E+00
  25   25   5      I    53  --   2.75836543E+02  5.63002186E+01 -9.48637941E-01  7.33303916E+00
  26   26   5      I    53  --   2.75836543E+02  5.63002186E+01 -9.48637939E-01  7.33303916E+00
  27   27   5      I    53  --   2.75836543E+02  5.63002186E+01 -9.48637939E-01  7.33303916E+00
  28   28   5      I    53  --   2.75836543E+02  5.63002186E+01 -9.48637939E-01  7.33303916E+00
------------------------------------------------------------------------------------------------
  Sum                            5.81316260E+03  1.18347426E+03 -3.44463458E-10  2.48000002E+02
```

critic2 took 10.7 s, reading the grids included, with 16 threads (AMD EPYC).

The basins hold 248.000 of the cell's 248 valence electrons, and fill 861.42 of its 861.42 Å³. An atom's charge is the valence count that the calculation gives it, less the electrons N in its basin. Its radius is that of a sphere of the basin's volume.

| Site | Atoms | Fractional position | Valence | N | Charge (e) | Volume (Å³) | Radius (Å) |
| --- | --- | --- | --- | --- | --- | --- | --- |
| Li | 4 | 0.500 0.769 0.500 | 3 | 2.096 | +0.904 | 4.25 | 1.00 |
| Ga | 4 | 0.266 0.000 0.250 | 13 | 12.054 | +0.946 | 14.11 | 1.50 |
| Pd | 4 | 0.968 0.032 0.875 | 18 | 18.122 | -0.122 | 19.13 | 1.66 |
| I1 | 8 | 0.239 0.535 0.499 | 7 | 7.531 | -0.531 | 48.06 | 2.26 |
| I2 | 8 | 0.270 0.036 0.515 | 7 | 7.333 | -0.333 | 40.87 | 2.14 |

For an error bar the charges were found again in r²SCAN with lighter settings: 500 eV, a 2×2×1 mesh, a grid of 120×120×180 points and no rVV10.

```
* Integrated atomic properties
# Integrable properties 1 to 4
# Id   cp   ncp   Name  Z   mult     Volume            Pop             Lap          electrons
  1    1    1      Li   3   --   2.88531147E+01  2.09702264E+00 -6.99487447E-01  2.09613252E+00
  2    2    1      Li   3   --   2.88531147E+01  2.09702264E+00 -6.99487447E-01  2.09613252E+00
  3    3    1      Li   3   --   2.88531147E+01  2.09702264E+00 -6.99487447E-01  2.09613252E+00
  4    4    1      Li   3   --   2.88531147E+01  2.09702264E+00 -6.99487447E-01  2.09613252E+00
  5    5    2      Ga   31  --   9.49012411E+01  4.86527667E+01  2.09917043E+00  1.20426625E+01
  6    6    2      Ga   31  --   9.49012411E+01  4.86527667E+01  2.09917043E+00  1.20426625E+01
  7    7    2      Ga   31  --   9.49012411E+01  4.86527667E+01  2.09917043E+00  1.20426625E+01
  8    8    2      Ga   31  --   9.49012411E+01  4.86527667E+01  2.09917043E+00  1.20426625E+01
  9    9    3      Pd   46  --   1.29208015E+02  4.47832095E+01  7.15641192E-01  1.81253509E+01
  10   10   3      Pd   46  --   1.29208015E+02  4.47832095E+01  7.15641192E-01  1.81253509E+01
  11   11   3      Pd   46  --   1.29208015E+02  4.47832095E+01  7.15641190E-01  1.81253509E+01
  12   12   3      Pd   46  --   1.29208015E+02  4.47832095E+01  7.15641191E-01  1.81253509E+01
  13   13   4      I    53  --   3.24338833E+02  5.19393066E+01  2.54511150E-01  7.53244634E+00
  14   14   4      I    53  --   3.24338833E+02  5.19393066E+01  2.54511149E-01  7.53244634E+00
  15   15   4      I    53  --   3.24338833E+02  5.19393066E+01  2.54511150E-01  7.53244634E+00
  16   16   4      I    53  --   3.24338833E+02  5.19393066E+01  2.54511150E-01  7.53244634E+00
  17   17   5      I    53  --   2.75825306E+02  5.07582907E+01 -1.31217324E+00  7.33547893E+00
  18   18   5      I    53  --   2.75825306E+02  5.07582907E+01 -1.31217323E+00  7.33547893E+00
  19   19   5      I    53  --   2.75825306E+02  5.07582907E+01 -1.31217323E+00  7.33547893E+00
  20   20   5      I    53  --   2.75825306E+02  5.07582907E+01 -1.31217323E+00  7.33547893E+00
  21   21   4      I    53  --   3.24338833E+02  5.19393066E+01  2.54511150E-01  7.53244634E+00
  22   22   4      I    53  --   3.24338833E+02  5.19393066E+01  2.54511150E-01  7.53244634E+00
  23   23   4      I    53  --   3.24338833E+02  5.19393066E+01  2.54511150E-01  7.53244634E+00
  24   24   4      I    53  --   3.24338833E+02  5.19393066E+01  2.54511150E-01  7.53244634E+00
  25   25   5      I    53  --   2.75825306E+02  5.07582907E+01 -1.31217323E+00  7.33547893E+00
  26   26   5      I    53  --   2.75825306E+02  5.07582907E+01 -1.31217324E+00  7.33547893E+00
  27   27   5      I    53  --   2.75825306E+02  5.07582907E+01 -1.31217323E+00  7.33547893E+00
  28   28   5      I    53  --   2.75825306E+02  5.07582907E+01 -1.31217323E+00  7.33547893E+00
------------------------------------------------------------------------------------------------
  Sum                            5.81316260E+03  1.20371277E+03 -2.88144619E-10  2.47999986E+02
```

critic2 took 9.5 s, reading the grids included, with 16 threads (AMD EPYC).

Then they were found with those settings in the hybrid HSE06.

```
       N       E                     dE             d eps       ncg     rms          rms(c)
DAV:   1    -0.934680348753E+02   -0.93468E+02   -0.39091E+00  1392   0.116E+01    0.488E+00
DAV:   2    -0.935444442250E+02   -0.76409E-01   -0.63346E-01  1296   0.380E+00    0.424E+00
DAV:   3    -0.935401257768E+02    0.43184E-02   -0.76736E-02  1552   0.153E+00    0.399E+00
DAV:   4    -0.935419503694E+02   -0.18246E-02   -0.18647E-02  1248   0.611E-01    0.323E+00
DAV:   5    -0.935423615552E+02   -0.41119E-03   -0.18942E-03   848   0.349E-01    0.255E+00
DAV:   6    -0.935424959564E+02   -0.13440E-03   -0.11568E-03   672   0.267E-01    0.200E+00
DAV:   7    -0.935428817752E+02   -0.38582E-03   -0.18035E-03   816   0.145E-01    0.154E+00
DAV:   8    -0.935431299199E+02   -0.24814E-03   -0.52442E-04   672   0.973E-02    0.125E+00
DAV:   9    -0.935432957747E+02   -0.16585E-03   -0.22260E-04   672   0.798E-02    0.963E-01
DAV:  10    -0.935434080688E+02   -0.11229E-03   -0.16444E-04   576   0.738E-02    0.738E-01
DAV:  11    -0.935434837110E+02   -0.75642E-04   -0.15255E-04   576   0.744E-02    0.570E-01
DAV:  12    -0.935435366169E+02   -0.52906E-04   -0.13873E-04   576   0.680E-02    0.442E-01
DAV:  13    -0.935435753466E+02   -0.38730E-04   -0.12479E-04   576   0.661E-02    0.347E-01
DAV:  14    -0.935436041902E+02   -0.28844E-04   -0.10814E-04   576   0.582E-02
   1 F= -.93543604E+02 E0= -.93543604E+02  d E =-.103923E-10
```

```
* Integrated atomic properties
# Integrable properties 1 to 4
# Id   cp   ncp   Name  Z   mult     Volume            Pop             Lap          electrons
  1    1    1      Li   3   --   2.94005463E+01  2.10573622E+00 -5.29469270E-01  2.10459536E+00
  2    2    1      Li   3   --   2.93970641E+01  2.10571946E+00 -5.15984585E-01  2.10457906E+00
  3    3    1      Li   3   --   2.93970635E+01  2.10571940E+00 -5.15985282E-01  2.10457903E+00
  4    4    1      Li   3   --   2.94005461E+01  2.10573618E+00 -5.29468902E-01  2.10459535E+00
  5    5    2      Ga   31  --   9.31379928E+01  4.85784904E+01  1.67433248E-01  1.19695810E+01
  6    6    2      Ga   31  --   9.31379877E+01  4.85784901E+01  1.67428321E-01  1.19695808E+01
  7    7    2      Ga   31  --   9.31370644E+01  4.85784795E+01  1.83596158E-01  1.19695695E+01
  8    8    2      Ga   31  --   9.31370680E+01  4.85784797E+01  1.83594901E-01  1.19695697E+01
  9    9    3      Pd   46  --   1.30823369E+02  4.48469963E+01  9.45953431E-01  1.81885937E+01
  10   10   3      Pd   46  --   1.30823361E+02  4.48469961E+01  9.45955341E-01  1.81885933E+01
  11   11   3      Pd   46  --   1.30823367E+02  4.48469965E+01  9.45953053E-01  1.81885935E+01
  12   12   3      Pd   46  --   1.30823360E+02  4.48469958E+01  9.45949597E-01  1.81885935E+01
  13   13   4      I    53  --   3.24350974E+02  5.19438907E+01  1.49858714E-01  7.53725920E+00
  14   14   4      I    53  --   3.24350968E+02  5.19438907E+01  1.49857456E-01  7.53725919E+00
  15   15   4      I    53  --   3.24344542E+02  5.19438767E+01  1.65779473E-01  7.53724461E+00
  16   16   4      I    53  --   3.24344534E+02  5.19438766E+01  1.65779844E-01  7.53724458E+00
  17   17   5      I    53  --   2.75620607E+02  5.07543131E+01 -4.51226363E-01  7.33137142E+00
  18   18   5      I    53  --   2.75614829E+02  5.07543039E+01 -4.63156776E-01  7.33136515E+00
  19   19   5      I    53  --   2.75620605E+02  5.07543131E+01 -4.51219433E-01  7.33137143E+00
  20   20   5      I    53  --   2.75614841E+02  5.07543041E+01 -4.63157508E-01  7.33136529E+00
  21   21   4      I    53  --   3.24344538E+02  5.19438765E+01  1.65779390E-01  7.53724475E+00
  22   22   4      I    53  --   3.24344538E+02  5.19438768E+01  1.65782669E-01  7.53724478E+00
  23   23   4      I    53  --   3.24350974E+02  5.19438901E+01  1.49863366E-01  7.53725912E+00
  24   24   4      I    53  --   3.24350982E+02  5.19438906E+01  1.49863500E-01  7.53725916E+00
  25   25   5      I    53  --   2.75620604E+02  5.07543131E+01 -4.51225672E-01  7.33137143E+00
  26   26   5      I    53  --   2.75614835E+02  5.07543044E+01 -4.63155127E-01  7.33136520E+00
  27   27   5      I    53  --   2.75614825E+02  5.07543040E+01 -4.63151877E-01  7.33136516E+00
  28   28   5      I    53  --   2.75620609E+02  5.07543132E+01 -4.51227669E-01  7.33137150E+00
------------------------------------------------------------------------------------------------
  Sum                            5.81316260E+03  1.20371037E+03 -3.78239773E-10  2.47999986E+02
```

The error bar is the root of the sum of the squares of the two changes in each element's mean. It covers the settings and the choice between these two functionals, and not the choice of how to divide space.

| Element | First run (e) | Lighter settings (e) | HSE06 (e) | ± |
| --- | --- | --- | --- | --- |
| Li | +0.904 | +0.904 | +0.895 | 0.009 |
| Ga | +0.946 | +0.957 | +1.030 | 0.074 |
| Pd | -0.122 | -0.125 | -0.189 | 0.063 |
| I | -0.432 | -0.434 | -0.434 | 0.002 |

Hirshfeld's rule divides space otherwise. It shares the density at each point among the atoms in proportion to their free, neutral densities, and usually gives smaller charges. Here it was applied to the smooth valence density of the first run.

```
* Integrated atomic properties
# Integrable properties 1 to 4
# Id   cp   ncp   Name  Z   mult     Volume            Pop             Lap          electrons
  1    1    1      Li   3   --   1.22481495E+02  2.96339010E+00  1.49313949E+00  2.92275588E+00
  2    2    1      Li   3   --   1.22481495E+02  2.96339010E+00  1.49313949E+00  2.92275588E+00
  3    3    1      Li   3   --   1.22481495E+02  2.96339010E+00  1.49313949E+00  2.92275588E+00
  4    4    1      Li   3   --   1.22481495E+02  2.96339010E+00  1.49313949E+00  2.92275588E+00
  5    5    2      Ga   31  --   1.42559869E+02  3.28905944E+01  1.23245761E+00  1.28703320E+01
  6    6    2      Ga   31  --   1.42559869E+02  3.28905944E+01  1.23245761E+00  1.28703320E+01
  7    7    2      Ga   31  --   1.42559869E+02  3.28905944E+01  1.23245761E+00  1.28703320E+01
  8    8    2      Ga   31  --   1.42559869E+02  3.28905944E+01  1.23245761E+00  1.28703320E+01
  9    9    3      Pd   46  --   1.21326838E+02  4.45354113E+01 -1.39700065E+00  1.77974397E+01
  10   10   3      Pd   46  --   1.21326838E+02  4.45354113E+01 -1.39700065E+00  1.77974397E+01
  11   11   3      Pd   46  --   1.21326838E+02  4.45354113E+01 -1.39700065E+00  1.77974397E+01
  12   12   3      Pd   46  --   1.21326838E+02  4.45354113E+01 -1.39700065E+00  1.77974397E+01
  13   13   4      I    53  --   2.80334668E+02  5.16720078E+01 -6.16415389E-01  7.08374747E+00
  14   14   4      I    53  --   2.80334668E+02  5.16720078E+01 -6.16415389E-01  7.08374747E+00
  15   15   4      I    53  --   2.80334668E+02  5.16720078E+01 -6.16415389E-01  7.08374747E+00
  16   16   4      I    53  --   2.80334668E+02  5.16720078E+01 -6.16415389E-01  7.08374747E+00
  17   17   5      I    53  --   2.53126556E+02  5.60675773E+01 -4.78828373E-02  7.12098902E+00
  18   18   5      I    53  --   2.53126556E+02  5.60675773E+01 -4.78828373E-02  7.12098902E+00
  19   19   5      I    53  --   2.53126556E+02  5.60675773E+01 -4.78828378E-02  7.12098902E+00
  20   20   5      I    53  --   2.53126556E+02  5.60675773E+01 -4.78828377E-02  7.12098902E+00
  21   21   4      I    53  --   2.80334668E+02  5.16720078E+01 -6.16415389E-01  7.08374747E+00
  22   22   4      I    53  --   2.80334668E+02  5.16720078E+01 -6.16415389E-01  7.08374747E+00
  23   23   4      I    53  --   2.80334668E+02  5.16720078E+01 -6.16415389E-01  7.08374747E+00
  24   24   4      I    53  --   2.80334668E+02  5.16720078E+01 -6.16415389E-01  7.08374747E+00
  25   25   5      I    53  --   2.53126556E+02  5.60675773E+01 -4.78828371E-02  7.12098902E+00
  26   26   5      I    53  --   2.53126556E+02  5.60675773E+01 -4.78828377E-02  7.12098902E+00
  27   27   5      I    53  --   2.53126556E+02  5.60675773E+01 -4.78828382E-02  7.12098902E+00
  28   28   5      I    53  --   2.53126556E+02  5.60675773E+01 -4.78828388E-02  7.12098902E+00
------------------------------------------------------------------------------------------------
  Sum                            5.81316260E+03  1.18347426E+03 -4.28906630E-09  2.48000002E+02
```

critic2 took 25.4 s, reading the grids included, with 16 threads (AMD EPYC).

| Element | Valence | Mean N | Hirshfeld charge (e) | Bader charge (e) |
| --- | --- | --- | --- | --- |
| Li | 3 | 2.923 | +0.077 | +0.904 |
| Ga | 13 | 12.870 | +0.130 | +0.946 |
| Pd | 18 | 17.797 | +0.203 | -0.122 |
| I | 7 | 7.102 | -0.102 | -0.432 |

The nominal charges are oxidation states that were assumed with the composition, and not calculated, so they need not be this structure's. Against them the mean Bader charges are Li +0.90 for +1 (90%), Ga +0.95 for +1 (95%), Pd -0.12 for +2 (the opposite sign) and I -0.43 for -1 (43%).

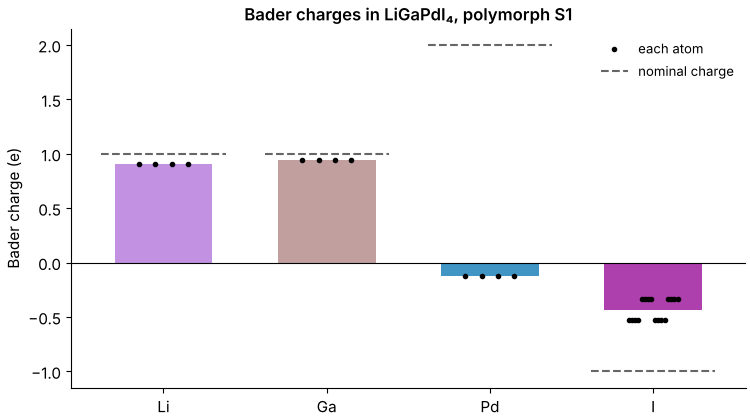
The Bader charge of each atom (dots) and each element's mean (bars), with the assumed nominal charges (dashed).

Neighbours are pairs with no third atom in the sphere that they span, and within 1.2 times either atom's nearest distance, with each distance scaled by the two covalent radii. A contact with under a fifth of the density of the densest one between the same elements is left out, as is one whose line dips twice. Along each pair's straight line the density of all electrons was interpolated, and its least value found. That lies close to the bond critical point of an unbent bond. It is low where closed shells touch, and higher where electrons are shared. Its place divides the distance into two radii.

| Pair | Distance (Å) | In the cell | Least density (e/Å³) | First radius (Å) | Second radius (Å) |
| --- | --- | --- | --- | --- | --- |
| Ga–Pd | 2.497 | 8 | 0.418 | 1.12 | 1.37 |
| Ga–I1 | 2.632 | 8 | 0.411 | 1.13 | 1.50 |
| Pd–I2 | 2.685 | 8 | 0.413 | 1.29 | 1.40 |
| Pd–I2 | 2.944 | 8 | 0.251 | 1.35 | 1.59 |
| Pd–Pd | 3.054 | 4 | 0.184 | 1.53 | 1.53 |
| Li–I1 | 2.970 | 8 | 0.060 | 0.89 | 2.08 |
| Li–I2 | 2.985 | 8 | 0.060 | 0.90 | 2.09 |
| Li–I1 | 3.008 | 8 | 0.056 | 0.90 | 2.11 |

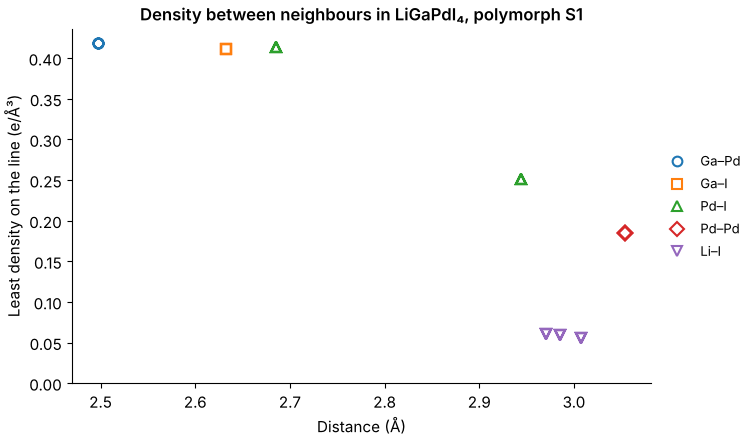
The least electron density on the straight line between each pair of neighbours, against their distance.

This is the density in e/Å³ along the densest contact of each pair of elements, against the share of the way from the first atom to the second.

| Share | Ga–Pd, 2.50 Å | Ga–I, 2.63 Å | Pd–I, 2.69 Å | Pd–Pd, 3.05 Å | Li–I, 2.97 Å |
| --- | --- | --- | --- | --- | --- |
| 0.15 | 23.9 | 19.9 | 15.1 | 12.6 | 0.92 |
| 0.20 | 7.36 | 5.73 | 8.55 | 5.88 | 0.244 |
| 0.25 | 2.44 | 1.86 | 3.93 | 2.37 | 0.0863 |
| 0.30 | 1.04 | 0.818 | 1.76 | 1.01 | 0.0602 |
| 0.35 | 0.601 | 0.508 | 0.873 | 0.487 | 0.0695 |
| 0.40 | 0.456 | 0.419 | 0.532 | 0.287 | 0.0948 |
| 0.45 | 0.418 | 0.417 | 0.423 | 0.207 | 0.136 |
| 0.50 | 0.444 | 0.462 | 0.421 | 0.184 | 0.201 |
| 0.55 | 0.538 | 0.55 | 0.485 | 0.207 | 0.3 |
| 0.60 | 0.769 | 0.695 | 0.616 | 0.287 | 0.446 |
| 0.65 | 1.29 | 0.938 | 0.844 | 0.487 | 0.666 |
| 0.70 | 2.46 | 1.48 | 1.34 | 1.01 | 1.03 |
| 0.75 | 5.04 | 3.23 | 2.91 | 2.37 | 1.91 |
| 0.80 | 9.79 | 9.57 | 8.72 | 5.88 | 5.37 |
| 0.85 | 16.2 | 26.9 | 25.5 | 12.6 | 18.8 |

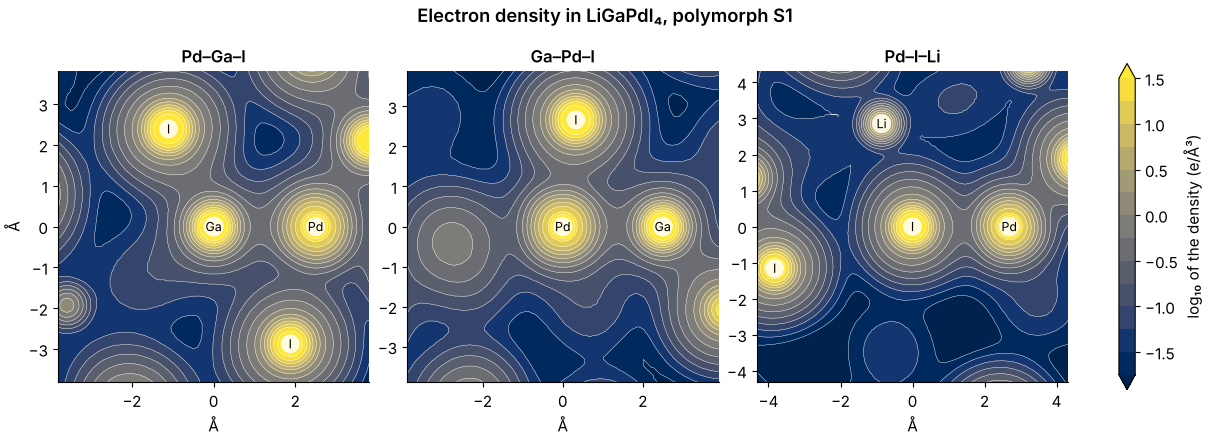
The density of all electrons in planes through Pd–Ga–I, Ga–Pd–I and Pd–I–Li, with contours a quarter of a decade apart. Atoms within 0.35 Å of a plane are labelled.

The electron localisation function, ELF, is near 1 where electrons pair, 0.5 in a uniform gas, and near 0 between closed shells. It was found from the smooth valence orbitals on a grid of 54×54×72 points, so it is only qualitative near a nucleus, and means nothing inside the cores. These are its values along the same lines.

| Share | Ga–Pd | Ga–I | Pd–I | Pd–Pd | Li–I |
| --- | --- | --- | --- | --- | --- |
| 0.25 | 0.17 | 0.17 | 0.57 | 0.56 | 0.00 |
| 0.30 | 0.21 | 0.19 | 0.42 | 0.40 | 0.01 |
| 0.35 | 0.22 | 0.21 | 0.26 | 0.26 | 0.13 |
| 0.40 | 0.29 | 0.37 | 0.19 | 0.18 | 0.56 |
| 0.45 | 0.40 | 0.62 | 0.25 | 0.15 | 0.79 |
| 0.50 | 0.41 | 0.76 | 0.42 | 0.14 | 0.86 |
| 0.55 | 0.36 | 0.82 | 0.63 | 0.15 | 0.89 |
| 0.60 | 0.34 | 0.84 | 0.76 | 0.18 | 0.91 |
| 0.65 | 0.39 | 0.83 | 0.80 | 0.26 | 0.91 |
| 0.70 | 0.48 | 0.81 | 0.79 | 0.40 | 0.91 |
| 0.75 | 0.58 | 0.75 | 0.75 | 0.56 | 0.89 |

| Pair | Mean ELF where the density is least |
| --- | --- |
| Ga–Pd | 0.40 |
| Ga–I | 0.53 |
| Pd–I | 0.26 |
| Pd–Pd | 0.14 |
| Li–I | 0.02 |

Its maxima above 0.6 that lie over 0.45 Å from every nucleus mark bonding pairs, lone pairs, or the closed outer shell of an anion or a cation. One this close to a heavy atom can lie inside its core. In a void with almost no density the function is unreliable. Those over 0.5 Å beyond the nearest atom's covalent radius aren't listed. This is the highest beside each site.

| Nearest site | ELF | Fractional position | Distance (Å) | Next nearest | Its distance (Å) |
| --- | --- | --- | --- | --- | --- |
| I2 | 0.92 | 0.722 0.148 0.486 | 0.95 | Pd | 3.07 |
| I1 | 0.92 | 0.796 0.463 0.444 | 0.96 | Ga | 2.95 |
| Pd | 0.69 | 0.037 0.019 0.167 | 0.52 | Ga | 2.19 |

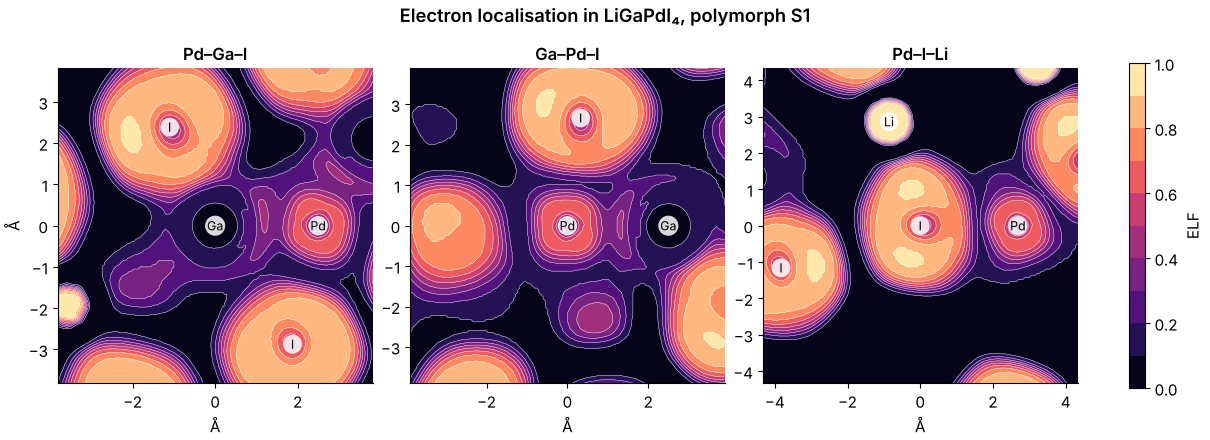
The electron localisation function of the valence electrons in planes through Pd–Ga–I, Ga–Pd–I and Pd–I–Li. Atoms within 0.35 Å of a plane are labelled, and values inside their cores mean nothing. Any specks or ragged edges where the density is low are numerical noise.

VASP averages an electron's electrostatic energy in the smooth density over a small sphere round each nucleus. Between atoms of one element, a lower energy tends to bind the core electrons more tightly. It isn't a core level, which also feels exchange and correlation, and the true shape of the atom's own shells inside its sphere. So calculated core levels can split by more or less. These are VASP's values in eV, with the atoms in order of atomic number.

```
 average (electrostatic) potential at core
       1 -42.7022       2 -42.7022       3 -42.7022       4 -42.7022       5-117.9898
       6-117.9898       7-117.9898       8-117.9898       9 -98.9322      10 -98.9322
      11 -98.9322      12 -98.9322      13 -97.0586      14 -97.0586      15 -97.0586
      16 -97.0586      17 -97.1587      18 -97.1587      19 -97.1587      20 -97.1587
      21 -97.0586      22 -97.0586      23 -97.0586      24 -97.0586      25 -97.1587
      26 -97.1587      27 -97.1587      28 -97.1587
```

| Site | Energy at the core (eV) | Below the element's mean (eV) | Madelung potential of the Bader charges (V) | Of the nominal charges (V) |
| --- | --- | --- | --- | --- |
| Li | -42.702 | 0.00 | -5.86 | -9.65 |
| Ga | -117.990 | 0.00 | -6.07 | -1.12 |
| Pd | -98.932 | 0.00 | +2.10 | -5.14 |
| I1 | -97.059 | -0.05 | +4.70 | +5.47 |
| I2 | -97.159 | +0.05 | +2.46 | +10.62 |

The Madelung potentials are Ewald sums over point charges at the other nuclei. A higher one binds electrons more tightly, but it leaves out the atom's own charge and the shapes of its neighbours, so it need not follow small shifts. Their energy, E = ½ Σ qV, is -1.28 eV per atom with the Bader charges and -3.80 with the nominal ones.
